# Local structure and the atoms' vibrations: Lu2Cr3I12F3, polymorph S1

The nominal charges in Lu2Cr3I12F3 are Lu +3, Cr +3, I -1 and F -1.

The phonons here are calculated in the learned interatomic potential that was used for the structure search.

Total scattering and X-ray absorption fine structure see distances between atoms, blurred by vibration. Neighbours tend to move together, so the blur is less than their separate motions would give. For two atoms joined by the unit vector d, the mean square relative displacement is σ² = d·U₁·d + d·U₂·d − 2⟨(d·u₁)(d·u₂)⟩, where U is an atom's own mean square displacement and the last term is summed over all the phonons with their phases.

## Polymorph S1

The phonons are the learned potential's, from a supercell of 1200 atoms and a mesh of 10×8×6 wave vectors. Distances are those of its static structure, with no thermal expansion.

### Near contacts

Each row is a set of contacts that symmetry makes equal, in the first shell of its two elements. Two elements are listed if their shortest distance is within 1.25 times the larger of their nearest-neighbour distances. A shell ends at the widest gap in their distances that begins within 1.35 times the shortest. σ² is in Å². The last column is the share of the two atoms' separate motion at 300 K that their moving together removes.

| Pair | Length (Å) | In the primitive cell | σ² at 20 K | σ² at 100 K | σ² at 200 K | σ² at 300 K | σ² at 450 K | σ² at 600 K | Correlation |
| --- | --- | --- | --- | --- | --- | --- | --- | --- | --- |
| F–F | 2.492 | 2 | 0.0043 | 0.0045 | 0.0052 | 0.0064 | 0.0085 | 0.0108 | 88% |
| F–F | 3.118 | 4 | 0.0070 | 0.0098 | 0.0152 | 0.0213 | 0.0308 | 0.0406 | 56% |
| I–F | 3.268 | 2 | 0.0042 | 0.0050 | 0.0073 | 0.0101 | 0.0144 | 0.0189 | 84% |
| Lu–F | 2.125 | 4 | 0.0026 | 0.0027 | 0.0031 | 0.0038 | 0.0051 | 0.0065 | 91% |
| Lu–F | 2.131 | 4 | 0.0025 | 0.0026 | 0.0030 | 0.0037 | 0.0050 | 0.0063 | 92% |
| Lu–F | 2.146 | 4 | 0.0027 | 0.0028 | 0.0033 | 0.0041 | 0.0055 | 0.0070 | 91% |
| Cr–I | 2.694 | 4 | 0.0021 | 0.0025 | 0.0037 | 0.0051 | 0.0074 | 0.0097 | 84% |
| Cr–I | 2.697 | 4 | 0.0022 | 0.0026 | 0.0038 | 0.0053 | 0.0076 | 0.0100 | 85% |
| Cr–I | 2.713 | 4 | 0.0023 | 0.0027 | 0.0040 | 0.0056 | 0.0081 | 0.0107 | 83% |
| Cr–I | 2.714 | 4 | 0.0023 | 0.0027 | 0.0040 | 0.0056 | 0.0081 | 0.0107 | 83% |
| Cr–I | 2.716 | 4 | 0.0022 | 0.0027 | 0.0040 | 0.0056 | 0.0081 | 0.0107 | 84% |
| Cr–I | 2.718 | 4 | 0.0023 | 0.0027 | 0.0041 | 0.0057 | 0.0083 | 0.0109 | 84% |
| Cr–I | 2.723 | 4 | 0.0023 | 0.0028 | 0.0042 | 0.0058 | 0.0085 | 0.0112 | 83% |
| Cr–I | 2.724 | 4 | 0.0023 | 0.0027 | 0.0041 | 0.0057 | 0.0082 | 0.0109 | 83% |
| Cr–I | 2.747 | 4 | 0.0024 | 0.0029 | 0.0045 | 0.0063 | 0.0091 | 0.0120 | 82% |
| Lu–I | 2.965 | 4 | 0.0018 | 0.0025 | 0.0043 | 0.0063 | 0.0092 | 0.0123 | 88% |
| Lu–I | 2.984 | 4 | 0.0018 | 0.0026 | 0.0044 | 0.0064 | 0.0095 | 0.0126 | 84% |
| Lu–I | 2.990 | 4 | 0.0019 | 0.0028 | 0.0049 | 0.0071 | 0.0105 | 0.0140 | 87% |

Where a shell is narrow, a measurement sees its thermal σ² and the static variance of its lengths added together. By kind, and split at any gap of over 0.2 Å, these are:

| Pair | Contacts in the primitive cell | Mean length (Å) | Static variance (Å²) | Thermal σ² at 20 K (Å²) | At 300 K | Range of lengths (Å) | Range of σ² at 300 K |
| --- | --- | --- | --- | --- | --- | --- | --- |
| F–F from 2.49 Å | 2 | 2.492 | 0.0000 | 0.0043 | 0.0064 | 2.492 to 2.492 | 0.0064 to 0.0064 |
| F–F from 3.12 Å | 4 | 3.118 | 0.0000 | 0.0070 | 0.0213 | 3.118 to 3.118 | 0.0213 to 0.0213 |
| I–F | 2 | 3.268 | 0.0000 | 0.0042 | 0.0101 | 3.268 to 3.268 | 0.0101 to 0.0101 |
| Lu–F | 12 | 2.134 | 0.0001 | 0.0026 | 0.0039 | 2.125 to 2.146 | 0.0037 to 0.0041 |
| Cr–I | 36 | 2.716 | 0.0002 | 0.0023 | 0.0056 | 2.694 to 2.747 | 0.0051 to 0.0063 |
| Lu–I | 12 | 2.980 | 0.0001 | 0.0018 | 0.0066 | 2.965 to 2.990 | 0.0063 to 0.0071 |

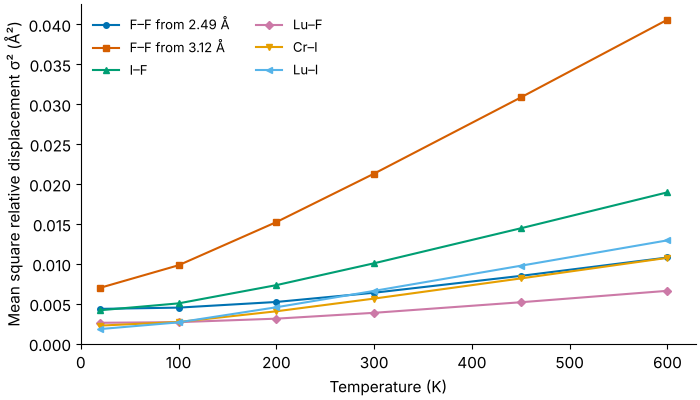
The mean σ² of each kind of near contact in S1. A stiff bond has a small value that rises slowly.

### Pair distribution

Every pair within 13.5 Å adds a Gaussian of variance σ² at its distance. With ρᵢⱼ(r) the pairs of two elements per Å and per atom, each counted from both of its atoms, ρ the atoms per Å³ and w an element's weight, G(r) = Σ wᵢ·wⱼ·ρᵢⱼ(r)/(⟨w⟩²·r) − 4πr·ρ. Here ρ = 1/33.558. For X-rays w is taken as the atomic number, and for neutrons it is the natural element's scattering length in pymatgen's table. At 300 K, in 1/Å²:

| r (Å) | X-rays | neutrons |
| --- | --- | --- |
| 1.20 | −0.45 | −0.45 |
| 1.30 | −0.49 | −0.49 |
| 1.40 | −0.52 | −0.52 |
| 1.50 | −0.56 | −0.56 |
| 1.60 | −0.60 | −0.60 |
| 1.70 | −0.64 | −0.64 |
| 1.80 | −0.67 | −0.67 |
| 1.90 | −0.71 | −0.71 |
| 2.00 | −0.68 | −0.46 |
| 2.10 | −0.26 | 1.52 |
| 2.20 | −0.50 | 0.62 |
| 2.30 | −0.84 | −0.77 |
| 2.40 | −0.89 | −0.77 |
| 2.50 | −0.89 | −0.66 |
| 2.60 | −0.21 | −0.10 |
| 2.70 | 1.25 | 1.35 |
| 2.80 | 0.34 | 0.35 |
| 2.90 | 0.27 | −0.03 |
| 3.00 | 0.73 | 0.32 |
| 3.10 | −0.52 | −0.49 |
| 3.20 | −1.12 | −0.89 |
| 3.30 | −1.19 | −0.99 |
| 3.40 | −0.95 | −0.90 |
| 3.50 | −0.64 | −0.66 |
| 3.60 | −0.30 | −0.30 |
| 3.70 | 1.29 | 0.95 |
| 3.80 | 2.86 | 2.17 |
| 3.90 | 2.93 | 2.29 |
| 4.00 | 2.06 | 1.60 |
| 4.10 | 1.14 | 0.89 |
| 4.20 | 0.42 | 0.36 |
| 4.30 | −0.24 | −0.27 |
| 4.40 | −0.75 | −0.73 |
| 4.50 | −0.99 | −0.86 |
| 4.60 | −0.93 | −0.72 |
| 4.70 | −0.63 | −0.40 |
| 4.80 | −0.30 | −0.13 |
| 4.90 | −0.21 | −0.06 |
| 5.00 | −0.39 | −0.17 |
| 5.10 | −0.70 | −0.46 |
| 5.20 | −0.95 | −0.85 |
| 5.30 | −0.82 | −0.94 |
| 5.40 | −0.40 | −0.70 |
| 5.50 | −0.57 | −0.77 |
| 5.60 | −0.96 | −0.97 |
| 5.70 | −0.99 | −0.99 |
| 5.80 | −0.81 | −0.89 |
| 5.90 | −0.55 | −0.68 |
| 6.00 | −0.33 | −0.40 |
| 6.10 | −0.13 | −0.08 |
| 6.20 | 0.04 | 0.18 |
| 6.30 | 0.38 | 0.49 |
| 6.40 | 0.89 | 0.92 |
| 6.50 | 1.28 | 1.26 |
| 6.60 | 1.60 | 1.49 |
| 6.70 | 1.97 | 1.73 |
| 6.80 | 2.14 | 1.80 |
| 6.90 | 1.81 | 1.50 |
| 7.00 | 1.07 | 0.92 |
| 7.10 | 0.25 | 0.28 |
| 7.20 | −0.45 | −0.27 |
| 7.30 | −0.99 | −0.73 |
| 7.40 | −1.36 | −1.07 |
| 7.50 | −1.53 | −1.25 |
| 7.60 | −1.47 | −1.23 |
| 7.70 | −1.20 | −1.03 |
| 7.80 | −0.78 | −0.69 |
| 7.90 | −0.35 | −0.31 |
| 8.00 | −0.06 | −0.01 |

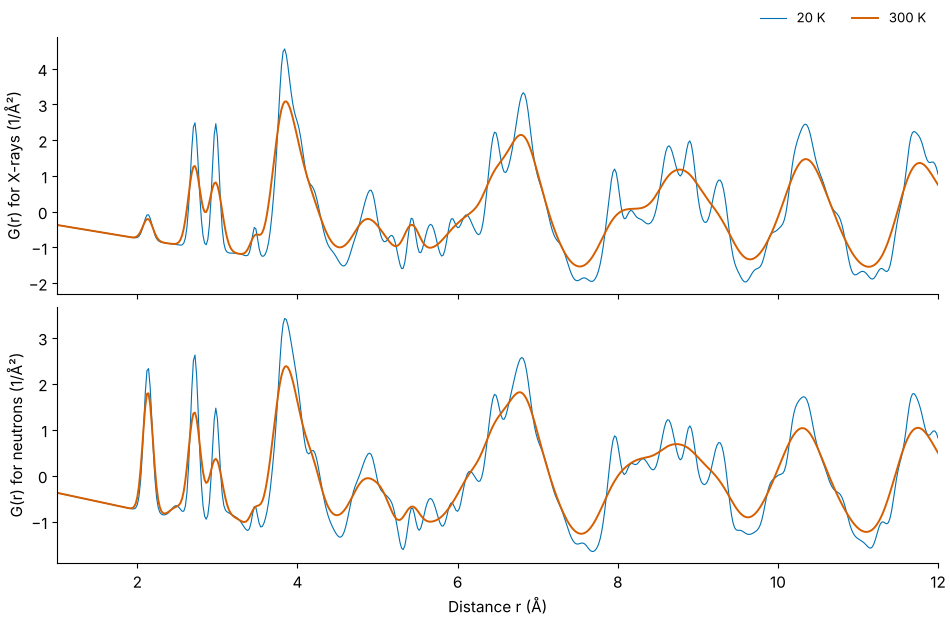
The reduced pair distribution function of S1 at 20 and 300 K, weighted for X-rays and for neutrons. The peaks' widths come from harmonic vibration alone, with no instrument's blur.

### Kinetic energies and isotopes

An atom's kinetic energy K is half of its share of every mode's energy, and its mean force constant is its mass times its mean square angular frequency. K exceeds the classical 3kT/2 by an amount that, when hot, goes as the force constant over the mass, so among one element's sites the stiffest draws the heavy isotopes most. Modes too soft to count elsewhere are given their classical energy here. For a nominal isotope one unit heavier than the element's mean mass m, whether or not it has one, ln β = (K/kT − 3/2)/(m + 1), to first order in the mass. For the first site below at 300 K that is (45.607/25.852 − 1.5)/(19.00 + 1) = 13.21×10⁻³. Between two phases at equilibrium the difference of their 1000 ln β is the vibrational part of the fractionation, per thousand. In the heaviest elements the nucleus's size matters more.

| Element | Atoms | Nearest neighbour (Å) | K at 20 K (meV) | K at 300 K | K at 600 K | Force constant (N/m) | 1000 ln β at 300 K | At 600 K |
| --- | --- | --- | --- | --- | --- | --- | --- | --- |
| F | 2 | 2.131 | 26.288 | 45.607 | 81.110 | 109 | 13.21 | 3.44 |
| F | 4 | 2.125 | 27.150 | 45.983 | 81.306 | 115 | 13.94 | 3.63 |
| Cr | 4 | 2.694 | 19.935 | 42.380 | 79.386 | 152 | 2.63 | 0.67 |
| Cr | 2 | 2.697 | 20.170 | 42.466 | 79.430 | 155 | 2.69 | 0.68 |
| I | 2 | 2.990 | 7.775 | 39.389 | 77.863 | 62 | 0.18 | 0.05 |
| I | 4 | 2.694 | 8.757 | 39.578 | 77.959 | 81 | 0.24 | 0.06 |
| I | 4 | 2.747 | 7.954 | 39.428 | 77.883 | 66 | 0.20 | 0.05 |
| I | 2 | 2.718 | 8.492 | 39.515 | 77.927 | 75 | 0.22 | 0.06 |
| I | 2 | 2.716 | 8.253 | 39.490 | 77.914 | 72 | 0.22 | 0.05 |
| I | 4 | 2.713 | 8.555 | 39.521 | 77.930 | 75 | 0.22 | 0.06 |
| I | 2 | 2.714 | 8.583 | 39.529 | 77.934 | 76 | 0.23 | 0.06 |
| I | 4 | 2.724 | 8.088 | 39.451 | 77.894 | 68 | 0.20 | 0.05 |
| Lu | 4 | 2.125 | 10.735 | 40.260 | 78.313 | 212 | 0.33 | 0.08 |

## Limits

As a test, six supercells were drawn from the harmonic phonons' own distribution of displacements, with zero-point motion. This is the rms force that the harmonic constants miss in them, as a share of the whole, at the first of 100, 300 and 600 K where it passes 40%. The test's supercell is smaller than the phonons', and has harmonic constants of its own. A large share need not shift an element's mean frequency much.

| T (K) | All atoms of S1 | F | Cr | I | Lu |
| --- | --- | --- | --- | --- | --- |
| 600 | 34% | 39% | 30% | 31% | 41% |

The motion is harmonic, so the peaks are symmetric. These values have no error bar of their own. The potential has no spins, so magnetic order, its heat capacity and its coupling to the lattice are left out. For Lu in S1 41% of the rms force isn't harmonic at 600 K, so that element's motion is rough from there. No separate long-range electric term is added to the phonons, so the splitting of longitudinal from transverse optical modes is missing at Γ and rough near it. A shell ends at the widest gap in its distances that begins within 1.35 times the shortest. For loose contacts a small change of structure can move that end far, so their counts and means can't be compared between polymorphs. The F–F contacts stop at 3.118 Å, and the next is at 4.203 Å. The I–F contacts stop at 3.268 Å, and the next is at 3.673 Å.

Further known sources of error: the form of the fit or interpolation.
